# Growing a film: the amorphous limit and substrates: Ba3Sr2PbSe6O18, polymorph F1

The nominal charges in Ba3Sr2PbSe6O18 are Ba +2, Sr +2, Pb +2, Se +4 and O -2.

Five copies of S1, of 120 atoms each, were melted in the learned potential at 3200 K, which is superheated and no melting point, and held there for 8 ps. Each liquid was relaxed as it stood, and also cooled from 2400 to 640 K at 55 K/ps and then relaxed.

To melt it, the crystal was expanded and heated in steps. The slowest element's mean square displacement in each step, as the median of the five, and then in each held liquid over its second half:
```
1200 K  0.35 Å²
1600 K  0.54 Å²
2000 K  1.05 Å²
2500 K  2.22 Å²
3200 K  7.62 Å²
in the liquids: 11.2 10.8 6.3 11.9 9.9 Å²
```

Energies in meV/atom at 0 K. Strongest Bragg peak (S1 has 0.95; above 0.5 not counted as a glass). Share of the nominal anions bonded to another one.
```
melt  quench   E - E(S1)  V/V(S1)  Bragg peak  paired anions
   1  at once     +161.0     1.14        0.13           0.00
   2  at once     +146.7     1.14        0.10           0.00
   3  at once     +148.3     1.16        0.16           0.00
   4  at once     +189.3     1.16        0.12           0.03
   5  at once     +220.5     1.15        0.10           0.06
   1  cooled      +120.2     1.14        0.12           0.00
   2  cooled      +141.3     1.20        0.11           0.03
   3  cooled       +97.7     1.14        0.10           0.00
   4  cooled      +145.6     1.15        0.11           0.03
   5  cooled      +152.0     1.14        0.14           0.03
at once: 5 glasses, lowest +146.7, mean +173.2, standard deviation 31.5
cooled: 5 glasses, lowest +97.7, mean +131.4, standard deviation 22.3
```

The samples are small and were cooled in picoseconds, so a real amorphous film would lie lower, and the limit is an upper bound. The standard deviation is between melts, and leaves out the error of the potential. Only lattices were compared, with nothing calculated of the interface or of reactions at it. Matches in large cells often arise by chance.

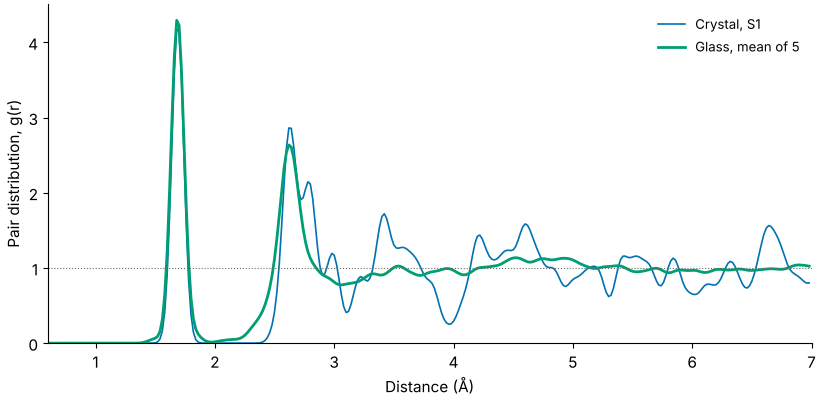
The pair distribution of all atoms in S1 and in the cooled glasses, broadened by 0.05 Å.

Each close polymorph's matches follow. Planes are indexed in the conventional cell on the first line, and a positive strain stretches the film.

```
F1: P2_1/m, a b c 6.662 5.553 9.133, angles 90.0 106.8 90.0, from DFT, at this ordering's positions with shared sites taken as one
substrate  face        film plane  cells, film:substrate  area (Å²)  film's strains (%)
Pt         (1 1 1)     (1 0 -1)                      1:8       53.5  +0.04 +0.01
ZnO        (0 0 0 1)   (1 0 -1)                      1:6       54.2  +0.77 +0.73
SrTiO3     (1 1 1)     (1 0 -1)                      1:2       52.6  -0.76 -0.80
KTaO3      (1 1 1)     (1 0 -1)                      1:2       54.9  +1.40 +1.36
MgAl2O4    (1 1 1)     (1 0 -1)                      1:2       56.3  +2.68 +2.64
SiC        (0 0 0 1)   (1 0 -1)                     2:13      106.4  -0.21 -0.25
substrates that match: 15 of 29, the first 6 shown
```

```
F2: P1, a b c 8.909 10.644 10.749, angles 104.2 93.7 95.0, from DFT, at this ordering's positions with shared sites taken as one
substrate  face        film plane  cells, film:substrate  area (Å²)  film's strains (%)
TiO2       (1 1 0)     (0 1 0)                       1:5       95.6  +2.89 -2.74
MgO        (1 1 1)     (0 1 -1)                     1:15      113.8  -0.13 -1.87
substrates that match: 2 of 29
```

```
F3: P1, a b c 5.598 6.811 9.055, angles 71.4 89.1 89.6, from DFT, at this ordering's positions with shared sites taken as one
substrate  face        film plane  cells, film:substrate  area (Å²)  film's strains (%)
SrTiO3     (1 1 1)     (0 1 1)                       1:2       52.6  +1.22 -1.64
Pt         (1 1 1)     (0 1 1)                       1:8       53.5  +2.05 -0.84
ZnO        (0 0 0 1)   (0 1 1)                       1:6       54.2  +2.78 -0.13
CaF2       (1 1 1)     (0 0 1)                       2:6       76.1  +2.57 -2.69
Si         (1 1 1)     (0 0 1)                       2:6       76.7  +2.98 -2.30
InP        (1 1 1)     (0 1 1)                       2:7      105.0  +1.14 -1.73
substrates that match: 13 of 29, the first 6 shown
```

Those substrates' conventional cells, in Å, as relaxed in r²SCAN+rVV10:
```
Pt       Fm-3m     3.929 3.929 3.929
ZnO      P6_3mc    3.231 3.231 5.201
SrTiO3   Pm-3m     3.897 3.897 3.897
KTaO3    Pm-3m     3.982 3.982 3.982
MgAl2O4  Fd-3m     8.064 8.064 8.064
SiC      P6_3mc    3.074 3.074 10.063
TiO2     P4_2/mnm  4.583 4.583 2.951
MgO      Fm-3m     4.187 4.187 4.187
CaF2     Fm-3m     5.413 5.413 5.413
Si       Fd-3m     5.434 5.434 5.434
InP      F-43m     5.887 5.887 5.887
```
